# Powder patterns and thermal motion: Fr3Pd5, polymorph S33

DFT here is VASP in r²SCAN+rVV10.

Fr3Pd5 is treated as an alloy, with no charges.

The potential here is PET-MAD (pet-mad-s v1.6.0), an open one that learned r²SCAN and covers these elements. It has no spin–orbit coupling, and no bar covers that. Fr is given a mass of 223.02, and the heat and damage of radioactive decay are left out.

A powder pattern is how a laboratory would recognise the phase. The lines' places follow from the cell by Bragg's law, λ = 2d sin θ, and their strengths from the structure factor F = Σ f·exp(−2π² g·U·g)·exp(2πi g·r), summed over the atoms. Here g is the reciprocal vector of length 1/d, r an atom's place, U its tensor of mean square displacements, and f its scattering strength. For X-rays f starts at the atomic number and falls with sin θ/λ, and for neutrons it's a fixed length, which doesn't grow with the atomic number. Both come from standard tables for neutral, natural atoms. The wavelength is set to λ = 1.5406 Å (copper Kα₁) throughout.

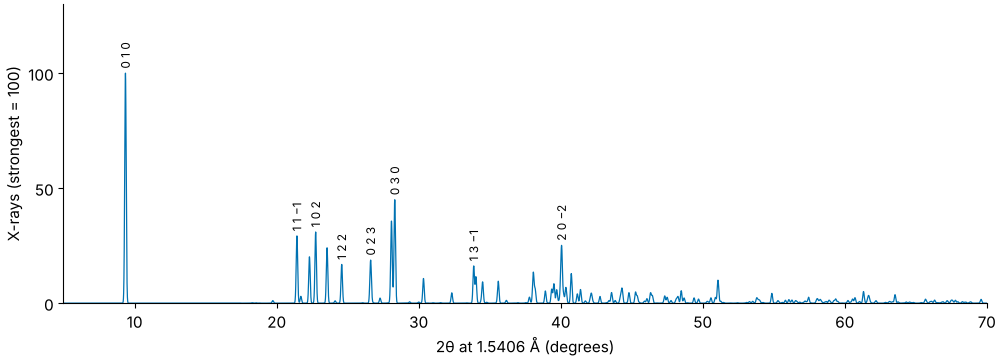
The calculated powder pattern of S33, for X-rays. Lines are given a full width of 0.12°, and some strong peaks are labelled, in the conventional cell of S33, by the reflection that adds the most at their top.

## Polymorph S33

DFT's static cell, in P1, has a = 5.223, b = 9.976 and c = 11.535 Å, with α = 74.2°, β = 82.5° and γ = 78.3°. No thermal expansion could be calculated for it, so that cell is used, and a warm sample's lines would shift.

### Thermal motion

An atom of mass m has U = Σ E·e·e*/(m·ω²), averaged over the mesh's wave vectors and summed over the branches, where E is a mode's energy with its zero-point part and e the atom's part of its eigenvector. These come from PET-MAD's harmonic phonons, on a mesh of 16×8×8. A finite mesh misses a little of the longest waves' motion. At 300 K the distinct sites have the following, in Å², with B = 8π²U for the mean.

| Element and Wyckoff letter | x | y | z | Least U | Middle | Greatest | Mean U | B |
| --- | --- | --- | --- | --- | --- | --- | --- | --- |
| Pd a | 0.3585 | 0.5350 | 0.7001 | 0.0085 | 0.0107 | 0.0327 | 0.0173 | 1.37 |
| Pd a | 0.9663 | 0.5331 | 0.2998 | 0.0082 | 0.0105 | 0.0317 | 0.0168 | 1.33 |
| Pd a | 0.8827 | 0.4630 | 0.7157 | 0.0087 | 0.0109 | 0.0345 | 0.0180 | 1.42 |
| Pd a | 0.4904 | 0.4624 | 0.3147 | 0.0082 | 0.0107 | 0.0299 | 0.0163 | 1.29 |
| Pd a | 0.1730 | 0.5037 | 0.5067 | 0.0071 | 0.0083 | 0.0757 | 0.0304 | 2.40 |
| Pd a | 0.6759 | 0.4917 | 0.5092 | 0.0071 | 0.0083 | 0.0720 | 0.0291 | 2.30 |
| Pd a | 0.0832 | 0.4750 | 0.9119 | 0.0081 | 0.0097 | 0.0385 | 0.0188 | 1.48 |
| Pd a | 0.7632 | 0.5252 | 0.1028 | 0.0079 | 0.0095 | 0.0401 | 0.0192 | 1.51 |
| Pd a | 0.2784 | 0.4775 | 0.1135 | 0.0079 | 0.0095 | 0.0377 | 0.0184 | 1.45 |
| Pd a | 0.5690 | 0.5197 | 0.9018 | 0.0080 | 0.0095 | 0.0398 | 0.0191 | 1.51 |
| Fr a | 0.0905 | 0.2053 | 0.4191 | 0.0227 | 0.0432 | 0.0800 | 0.0486 | 3.84 |
| Fr a | 0.7763 | 0.2046 | 0.0849 | 0.0222 | 0.0381 | 0.1407 | 0.0670 | 5.29 |
| Fr a | 0.4632 | 0.2064 | 0.7478 | 0.0223 | 0.0510 | 0.0608 | 0.0447 | 3.53 |
| Fr a | 0.0802 | 0.7940 | 0.9363 | 0.0227 | 0.0460 | 0.1133 | 0.0607 | 4.79 |
| Fr a | 0.3878 | 0.7903 | 0.2748 | 0.0219 | 0.0469 | 0.0758 | 0.0482 | 3.81 |
| Fr a | 0.7629 | 0.7905 | 0.6027 | 0.0233 | 0.0463 | 0.0681 | 0.0459 | 3.63 |

| T (K) | Mean U of Pd | Mean U of Fr |
| --- | --- | --- |
| 0 | 0.0019 | 0.0025 |
| 100 | 0.0071 | 0.0177 |
| 200 | 0.0137 | 0.0351 |
| 300 | 0.0203 | 0.0525 |
| 400 | 0.0270 | 0.0700 |
| 600 | 0.0405 | 0.1049 |
| 900 | 0.0607 | 0.1574 |

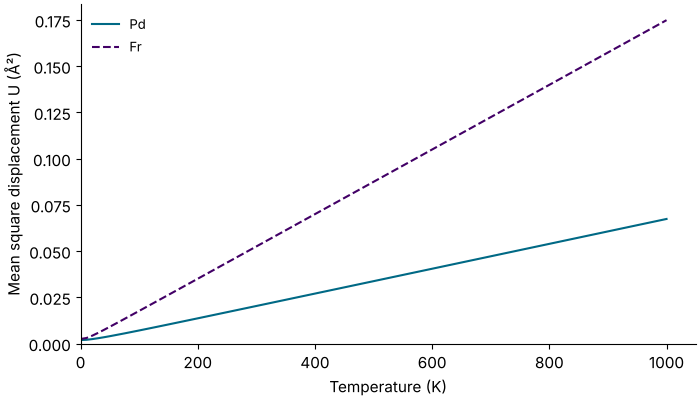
The harmonic mean square displacement along one direction in S33, averaged over directions and over each element's atoms. What remains at 0 K is zero-point motion.

### The strongest X-ray line, worked through

For 0 1 0, d = 9.4487 Å, so 2θ = 9.35° and sin θ/λ = 0.0529 per Å. Each element's sum is over its atoms in the calculated cell of 16, and holds their phases and thermal factors.

| Element | f (electrons) | Sum, real part | Imaginary part |
| --- | --- | --- | --- |
| Pd | 45.14 | −9.762 | 0.084 |
| Fr | 85.14 | 1.596 | −0.015 |

Adding f times each sum gives |F| = 304.8 electrons. The line's strength is |F|² times the number of equivalent reflections, 2, times the Lorentz and polarisation factor (1 + cos²2θ)/(sin²θ·cos θ) = 297.9.

### Lines

From 2θ = 3.1° to 70°, 98 distinct reflections reach 1% of the strongest for X-rays. Reflections that overlap are listed apart.

| h k l | d (Å) | 2θ (°) | Equivalents | X-ray F (electrons) | X-ray strength (strongest = 100) |
| --- | --- | --- | --- | --- | --- |
| 0 1 0 | 9.4487 | 9.35 | 2 | 304.8 | 100.0 |
| 1 0 −1 | 4.4970 | 19.73 | 2 | 68.7 | 1.1 |
| 1 1 −1 | 4.1438 | 21.43 | 2 | 383.4 | 29.2 |
| 1 1 2 | 4.0913 | 21.70 | 2 | 123.6 | 3.0 |
| −1 1 1 | 3.9821 | 22.31 | 2 | 332.0 | 20.1 |
| 1 0 2 | 3.9065 | 22.74 | 2 | 419.7 | 30.9 |
| 0 1 3 | 3.7752 | 23.55 | 2 | 384.1 | 24.1 |
| 0 0 3 | 3.6876 | 24.11 | 2 | 80.4 | 1.0 |
| 1 2 2 | 3.6189 | 24.58 | 2 | 335.7 | 16.8 |
| 0 2 3 | 3.3484 | 26.60 | 2 | 295.1 | 11.0 |
| 1 2 −1 | 3.3440 | 26.64 | 2 | 265.4 | 8.9 |
| 1 −1 2 | 3.2665 | 27.28 | 2 | 135.6 | 2.2 |
| −1 2 1 | 3.1769 | 28.06 | 2 | 397.4 | 17.8 |
| 0 1 −3 | 3.1732 | 28.10 | 2 | 421.0 | 19.9 |
| 0 3 0 | 3.1496 | 28.31 | 2 | 637.3 | 44.9 |
| 1 3 2 | 2.9441 | 30.34 | 2 | 335.2 | 10.7 |
| 0 3 3 | 2.7669 | 32.33 | 2 | 232.0 | 4.5 |
| 1 3 −1 | 2.6443 | 33.87 | 2 | 462.3 | 16.1 |
| 1 −2 2 | 2.6324 | 34.03 | 2 | 390.7 | 11.4 |
| 0 2 −3 | 2.6038 | 34.42 | 2 | 123.7 | 1.1 |
| 2 1 1 | 2.5975 | 34.50 | 2 | 352.5 | 9.0 |
| −1 3 1 | 2.5198 | 35.60 | 2 | 374.0 | 9.4 |
| 2 2 1 | 2.4813 | 36.17 | 2 | 132.1 | 1.1 |
| 1 4 2 | 2.3783 | 37.80 | 2 | 210.1 | 2.6 |
| 0 4 0 | 2.3622 | 38.06 | 2 | 430.1 | 10.8 |
| −1 1 4 | 2.3604 | 38.09 | 2 | 198.4 | 2.3 |
| 1 0 −4 | 2.3541 | 38.20 | 2 | 315.8 | 5.8 |
| 2 −1 1 | 2.3124 | 38.92 | 2 | 309.0 | 5.3 |
| 0 1 5 | 2.2870 | 39.37 | 2 | 334.2 | 6.0 |
| 2 1 3 | 2.2785 | 39.52 | 2 | 393.9 | 8.3 |
| 0 4 3 | 2.2677 | 39.71 | 2 | 331.7 | 5.8 |
| 2 2 3 | 2.2524 | 40.00 | 2 | 382.7 | 7.6 |
| 2 0 −2 | 2.2485 | 40.07 | 2 | 648.5 | 21.9 |
| 2 3 1 | 2.2416 | 40.20 | 2 | 261.0 | 3.5 |
| 0 2 5 | 2.2333 | 40.35 | 2 | 328.8 | 5.5 |
| −1 2 4 | 2.2309 | 40.40 | 2 | 189.2 | 1.8 |
| 2 1 −2 | 2.2131 | 40.74 | 2 | 360.4 | 6.5 |
| 0 0 5 | 2.2125 | 40.75 | 2 | 357.5 | 6.4 |
| 1 1 5 | 2.1909 | 41.17 | 2 | 287.1 | 4.0 |
| 1 2 5 | 2.1803 | 41.38 | 2 | 223.1 | 2.4 |
| 2 0 3 | 2.1794 | 41.40 | 2 | 270.7 | 3.5 |
| 1 −3 2 | 2.1452 | 42.09 | 2 | 203.2 | 1.9 |
| 0 3 −3 | 2.1414 | 42.17 | 2 | 277.7 | 3.6 |
| 2 3 3 | 2.1129 | 42.76 | 2 | 254.3 | 2.9 |
| 1 4 4 | 2.0835 | 43.40 | 2 | 158.4 | 1.1 |
| 0 3 5 | 2.0752 | 43.58 | 2 | 326.8 | 4.6 |
| 1 3 5 | 2.0637 | 43.83 | 2 | 164.8 | 1.2 |
| −1 4 1 | 2.0484 | 44.18 | 2 | 174.2 | 1.3 |
| 2 2 4 | 2.0457 | 44.24 | 2 | 247.8 | 2.6 |
| 0 1 −5 | 2.0422 | 44.32 | 2 | 307.4 | 3.9 |
| 2 −2 1 | 2.0411 | 44.34 | 2 | 201.5 | 1.7 |
| −1 3 4 | 2.0213 | 44.80 | 2 | 333.6 | 4.5 |
| 1 2 −4 | 2.0017 | 45.27 | 2 | 344.4 | 4.7 |
| 2 −1 3 | 1.9966 | 45.39 | 2 | 273.7 | 2.9 |
| 2 4 1 | 1.9686 | 46.07 | 2 | 227.6 | 2.0 |
| 1 5 2 | 1.9589 | 46.31 | 2 | 283.5 | 3.0 |
| 2 3 4 | 1.9574 | 46.35 | 2 | 211.2 | 1.7 |
| 2 0 4 | 1.9532 | 46.45 | 2 | 287.0 | 3.1 |
| 1 −1 5 | 1.9193 | 47.32 | 2 | 294.3 | 3.1 |
| 2 4 3 | 1.9129 | 47.49 | 2 | 268.0 | 2.5 |
| 0 1 6 | 1.9028 | 47.76 | 2 | 180.0 | 1.1 |
| 0 5 0 | 1.8897 | 48.11 | 2 | 175.0 | 1.1 |
| 0 2 6 | 1.8876 | 48.17 | 2 | 175.0 | 1.1 |
| 1 4 5 | 1.8843 | 48.26 | 2 | 277.8 | 2.6 |
| 2 3 −2 | 1.8760 | 48.48 | 2 | 399.6 | 5.4 |
| 0 4 5 | 1.8688 | 48.68 | 2 | 259.8 | 2.3 |
| 0 0 6 | 1.8438 | 49.39 | 2 | 264.6 | 2.3 |
| 0 2 −5 | 1.8329 | 49.70 | 2 | 230.1 | 1.7 |
| 0 3 6 | 1.8033 | 50.58 | 2 | 264.2 | 2.1 |
| 0 4 −3 | 1.7930 | 50.89 | 2 | 276.2 | 2.3 |
| −2 3 2 | 1.7872 | 51.06 | 2 | 507.8 | 7.8 |
| 2 −2 3 | 1.7858 | 51.11 | 2 | 294.9 | 2.6 |
| 2 5 3 | 1.7026 | 53.80 | 2 | 282.6 | 2.1 |
| 3 0 0 | 1.6996 | 53.90 | 2 | 207.7 | 1.1 |
| 3 2 0 | 1.6967 | 54.00 | 2 | 209.7 | 1.2 |
| 2 4 −2 | 1.6720 | 54.87 | 2 | 407.5 | 4.2 |
| 3 1 3 | 1.6456 | 55.82 | 2 | 223.8 | 1.2 |
| 2 5 4 | 1.6390 | 56.07 | 2 | 248.1 | 1.5 |
| 2 −2 4 | 1.6333 | 56.28 | 2 | 231.0 | 1.3 |
| 0 3 −5 | 1.6266 | 56.53 | 2 | 205.6 | 1.0 |
| 0 6 3 | 1.6027 | 57.45 | 2 | 333.2 | 2.6 |
| −2 4 2 | 1.5885 | 58.02 | 2 | 223.8 | 1.1 |
| 0 2 −6 | 1.5866 | 58.09 | 2 | 252.6 | 1.4 |
| −1 5 4 | 1.5818 | 58.28 | 2 | 245.2 | 1.3 |
| 2 1 −5 | 1.5671 | 58.88 | 2 | 230.2 | 1.2 |
| −2 2 5 | 1.5588 | 59.23 | 2 | 221.4 | 1.1 |
| 2 −4 1 | 1.5556 | 59.36 | 2 | 280.4 | 1.7 |
| 1 −3 5 | 1.5354 | 60.22 | 2 | 233.9 | 1.1 |
| 0 5 6 | 1.5278 | 60.56 | 2 | 248.8 | 1.3 |
| 1 −5 2 | 1.5241 | 60.72 | 2 | 341.6 | 2.4 |
| 1 6 −1 | 1.5106 | 61.32 | 2 | 447.5 | 4.0 |
| 1 6 5 | 1.5032 | 61.65 | 2 | 256.1 | 1.3 |
| 2 6 1 | 1.5020 | 61.71 | 2 | 278.3 | 1.5 |
| −1 6 1 | 1.4631 | 63.54 | 2 | 445.3 | 3.6 |
| 1 7 2 | 1.4207 | 65.67 | 2 | 289.3 | 1.4 |
| −3 2 3 | 1.4081 | 66.33 | 2 | 256.3 | 1.1 |
| 3 3 −3 | 1.3813 | 67.79 | 2 | 268.2 | 1.2 |
| 0 7 0 | 1.3498 | 69.59 | 2 | 328.0 | 1.6 |

## Limits

As a test, six supercells were drawn from the harmonic phonons' own distribution of displacements, with zero-point motion. This is the rms force that the harmonic constants miss in them, as a share of the whole, at the first of 100, 300 and 600 K where it passes 40%. A large share need not shift an element's mean frequency much.

| T (K) | All atoms of S33 | Pd | Fr |
| --- | --- | --- | --- |
| 300 | 33% | 31% | 45% |
| 600 | 43% | 42% | 52% |

Texture, absorption, anomalous scattering and diffuse scattering are left out. The peaks' angles have no error bar, since PET-MAD's relaxed structure is too far from DFT's for their lines to be compared. No thermal expansion could be calculated for S33, so its cell is the static one, and a warm sample's lines would shift. For these phonons DFT's structure of S33 was relaxed afresh in PET-MAD, which changed it by 5.3% in volume and up to 0.47 Å in an atom's place. Only the thermal motion and expansion come from the result, which can differ from the search's structure too. With the force constants interpolated between the supercell's own wave vectors, S33 has imaginary modes down to 0.05i THz, which are left out of any sum that meets them. They may be artefacts of that interpolation. In S33 43% of the rms force at 600 K isn't harmonic, so its values at that temperature and above are rough. For Fr in S33 45% of the rms force isn't harmonic at 300 K, so that element's motion is rough from there. No neutron scattering length is tabulated for Fr in pymatgen, so there is no neutron pattern.
